# Isotope shifts of the vibrations: Mg3TeI10, polymorph S1

The nominal charges in Mg3TeI10 are Mg +2, Te +4 and I -1.

The modes are from r²SCAN+rVV10, in our DFT code.

Changing an isotope changes the masses and leaves the force constants alone, so the shifts show which atoms each line belongs to. The dynamical matrix was built again from the force constants that were calculated for the vibrations at Γ, with each of the elements below in turn given another mass, and modes were paired by the overlap of their eigenvectors. A star marks a pair whose squared overlap is under 0.7, where the new mass mixes neighbouring modes and the shift means little. The masses are physical constants.

| Element | Usual mass (amu) | Substituted mass (amu) |
| --- | --- | --- |
| Mg | 24.305 | 25.983 |
| Te | 127.600 | 129.906 |

| cm⁻¹ | Symmetry | Mg's share (%), and shift with ²⁶Mg (cm⁻¹) | Te's share (%), and shift with ¹³⁰Te (cm⁻¹) |
| --- | --- | --- | --- |
| 16.8 | Au | 5, -0.03 | 8, -0.01 |
| 17.6 | Au | 6, -0.03 | 8, -0.01 |
| 30.7 | Ag | 0, 0.00 | 8, -0.02 |
| 35.8 | Au | 2, -0.03 | 3, -0.01 |
| 36.4 | Au | 4, -0.05 | 6, -0.02 |
| 37.0 | Ag | 0, 0.00 | 13, -0.04 |
| 40.2 | Au | 0, 0.00 | 0, 0.00 |
| 42.6 | Ag | 0, 0.00 | 1, 0.00 |
| 43.2 | Ag | 0, 0.00 | 8, -0.03 |
| 44.3 | Au | 4, -0.06 | 1, 0.00 |
| 46.0 | Ag | 8, -0.13 | 3, -0.01 |
| 46.7 | Au | 9, -0.15 | 0, 0.00 |
| 51.0 | Ag | 0, 0.00 | 15, -0.07 |
| 53.1 | Au | 1, -0.02 | 2, -0.01 |
| 53.9 | Ag | 1, -0.02 | 18, -0.09 |
| 53.9 | Au | 1, -0.02 | 10, -0.05 |
| 60.9 | Ag | 1, -0.02 | 5, -0.02 |
| 62.3 | Ag | 4, -0.10 | 0, 0.00 |
| 63.2 | Au | 5, -0.11 | 1, 0.00 |
| 63.3 | Au | 5, -0.13 | 2, -0.01 |
| 63.6 | Ag | 9, -0.19 | 4, -0.03 |
| 63.9 | Au | 7, -0.14 | 2, -0.01 |
| 64.8 | Ag | 0, 0.00 | 1, -0.01 |
| 65.1 | Ag | 0, -0.01 | 1, -0.01 |
| 65.7 | Ag | 2, -0.03 | 18, -0.10 |
| 67.5 | Ag | 0, 0.00 | 4, -0.02 |
| 68.3 | Au | 6, -0.14 | 10, -0.06 |
| 69.5 | Ag | 0, -0.01 | 3, -0.02 |
| 72.2 | Ag | 0, -0.01 | 1, 0.00 |
| 74.0 | Au | 3, -0.08 | 2, -0.01 |
| 74.3 | Au | 3, -0.08 | 1, 0.00 |
| 74.5 | Ag | 3, -0.08 | 1, -0.01 |
| 75.1 | Ag | 2, -0.05 | 0, 0.00 |
| 75.1 | Au | 4, -0.11 | 11, -0.08 |
| 76.7 | Au | 3, -0.09 | 0, 0.00 |
| 77.3 | Ag | 3, -0.08 | 0, 0.00 |
| 78.9 | Au | 3, -0.07 | 3, -0.02 |
| 79.3 | Ag | 1, -0.02 | 10, -0.07 |
| 79.8 | Au | 3, -0.07 | 0, 0.00 |
| 80.3 | Ag | 5, -0.14 | 0, 0.00 |
| 80.9 | Au | 5, -0.15 | 2, -0.01 |
| 81.2 | Ag | 1, -0.03 | 2, -0.02 |
| 87.9 | Au | 0, -0.01 | 22, -0.17 |
| 89.0 | Ag | 6, -0.18 | 1, 0.00 |
| 89.4 | Au | 5, -0.17 | 0, 0.00 |
| 92.4 | Ag | 5, -0.16 | 1, -0.01 |
| 92.7 | Au | 5, -0.17 | 2, -0.01 |
| 95.6 | Ag | 1, -0.02 | 10, -0.09 |
| 95.7 | Au | 2, -0.05 | 13, -0.12 |
| 98.5 | Ag | 0, 0.00 | 0, 0.00 |
| 103.2 | Ag | 0, -0.01 | 0, 0.00 |
| 103.4 | Au | 0, -0.01 | 0, 0.00 |
| 104.1 | Au | 0, -0.02 | 0, 0.00 |
| 104.2 | Ag | 1, -0.02 | 0, 0.00 |
| 108.1 | Au | 0, -0.02 | 1, -0.01 |
| 108.6 | Ag | 0, 0.00 | 0, 0.00 |
| 112.8 | Ag | 0, 0.00 | 2, -0.02 |
| 120.8 | Au | 20, -0.82 | 42, -0.45 |
| 139.0 | Ag | 0, -0.02 | 65, -0.81 |
| 160.1 | Au | 1, -0.19 | 40, -0.57 |
| 163.0 | Ag | 1, 0.35* | 50, -0.73 |
| 166.7 | Au | 86, -4.60 | 0, -0.01 |
| 167.4 | Ag | 86, -5.10* | 1, -0.01 |
| 168.7 | Au | 89, -4.91 | 0, 0.00 |
| 173.1 | Ag | 87, -4.95 | 1, -0.02 |
| 173.9 | Au | 90, -5.15 | 0, 0.01 |
| 174.3 | Au | 17, -0.97 | 48, -0.76 |
| 175.4 | Au | 90, -5.18 | 0, 0.00 |
| 179.7 | Ag | 4, -0.25 | 53, -0.84 |
| 191.3 | Au | 91, -5.69 | 0, 0.00 |
| 191.7 | Ag | 91, -5.69 | 0, 0.00 |
| 195.6 | Au | 92, -5.87 | 0, 0.00 |
| 199.0 | Ag | 88, -5.71 | 2, -0.03 |
| 202.6 | Au | 91, -6.01 | 0, 0.00 |
| 204.3 | Au | 72, -4.78 | 18, -0.32 |
| 226.4 | Au | 76, -5.58 | 13, -0.25 |
| 230.1 | Ag | 95, -7.15 | 0, 0.00 |
| 230.9 | Au | 93, -7.03 | 1, -0.01 |
| 232.8 | Au | 94, -7.19 | 0, 0.00 |
| 235.0 | Ag | 94, -7.23 | 0, 0.00 |
| 273.9 | Au | 90, -8.06 | 1, -0.03 |

For a small change of mass, or a mode that the element dominates, and unless the mode mixes with a near one of its own symmetry, a shift is close to ω[√(1 − s(1 − m/m′)) − 1], where m and m′ are the two masses and s is the element's share of the kinetic energy. That is exact for a diatomic molecule, and for any mode to first order in the change of mass. For the mode at 274 cm⁻¹ (Au) with ²⁶Mg that is 273.9 × [√(1 − 0.899 × 0.0646) − 1] = -8.07 cm⁻¹, against -8.06 from the whole matrix. The shifts are harmonic, and leave out the change of volume and the disorder of a mixture of isotopes.

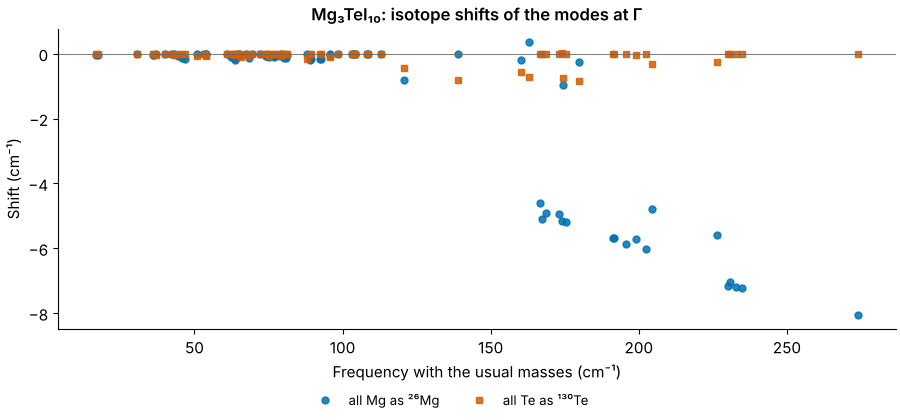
How far each real mode at Γ of polymorph S1 of Mg3TeI10 moves when all atoms of one element are given another isotope's mass.
